# Absorption with the atoms in motion: In3Ag3N4O16, polymorph S10

The nominal charges in In3Ag3N4O16 are In +3, Ag +1, N +5 and O -2.

## Absorption with the atoms in motion, of In3Ag3N4O16 in polymorph S10

Structure: S10 (P1), 26 atoms

Displacing a supercell's atoms lets light drive transitions that the static crystal forbids, by momentum or by symmetry, and it shifts and smears the allowed ones. So the independent-particle spectrum of the main supercell of 130 atoms, from the calculation of the gap against temperature, is compared at rest and as displaced for 300 K. Each is VASP's, in r²SCAN+rVV10 at the held density, on a 3×3×3 mesh of 14 distinct wave vectors, with Gaussians of 0.1 eV. It is used up to 5.87 eV, within which the empty bands cover every transition. The density comes from one wave vector and the mesh need not have the crystal's symmetry, so directions that should be alike can differ a little.

### At rest

The least gap on the mesh is 1.8694 eV. VASP printed these diagonal components:

```
  frequency dependent IMAGINARY DIELECTRIC FUNCTION (independent particle, no local field effects) density-density
     E(ev)      X         Y         Z
    0.500000    0.000000    0.000000    0.000000
    0.600000    0.000000    0.000000    0.000000
    0.700000    0.000000    0.000000    0.000000
    0.800000    0.000000    0.000000    0.000000
    0.900000    0.000000    0.000000    0.000000
    1.000000    0.000000    0.000000    0.000000
    1.100000    0.000000    0.000000    0.000000
    1.200000    0.000000    0.000000    0.000000
    1.300000    0.000000    0.000000    0.000000
    1.400000    0.000000    0.000000    0.000000
    1.500000    0.000000    0.000000    0.000000
    1.600000    0.000000    0.000000    0.000000
    1.700000    0.000000    0.000007    0.000007
    1.800000    0.000041    0.000873    0.000894
    1.900000    0.000685    0.015351    0.017179
    2.000000    0.002842    0.046798    0.062279
    2.100000    0.009559    0.074281    0.139605
    2.200000    0.022102    0.116628    0.216447
    2.300000    0.042179    0.135804    0.249608
    2.400000    0.059073    0.192988    0.280638
    2.500000    0.094567    0.287836    0.284368
    2.600000    0.139438    0.415959    0.391282
    2.700000    0.182440    0.512882    0.489874
    2.800000    0.278355    0.540087    0.627172
    2.900000    0.421876    0.684627    0.736148
    3.000000    0.553255    0.858404    0.624288
    3.100000    0.630143    1.206958    0.747400
    3.200000    0.643545    1.565461    1.069611
    3.300000    0.769056    1.897160    1.479944
    3.400000    0.998387    2.561227    2.044037
    3.500000    1.158769    2.953674    2.531029
    3.600000    1.270857    3.230812    2.675710
    3.700000    1.191677    3.182037    2.090144
    3.800000    1.204364    3.398241    1.854332
    3.900000    1.313730    3.969376    1.799429
    4.000000    1.205675    4.379861    1.725709
    4.100000    1.185276    4.284543    1.896236
    4.200000    1.234865    3.819859    2.124630
    4.300000    1.303422    3.184704    2.277740
    4.400000    1.427041    2.682475    2.244838
    4.500000    1.677048    2.650847    2.151373
    4.600000    1.758162    2.742256    1.944624
    4.700000    1.417217    2.739135    1.958518
    4.800000    1.320084    2.758160    2.237910
    4.900000    1.408323    2.920201    2.664737
    5.000000    1.427250    3.215103    2.926533
    5.100000    1.493539    3.549798    3.242953
    5.200000    1.595377    3.713099    3.311125
    5.300000    1.656604    3.912550    3.105243
    5.400000    1.654590    4.137560    2.872565
    5.500000    1.707515    4.239247    2.911017
    5.600000    1.866342    4.194176    3.170818
    5.700000    2.050780    4.376657    3.563506
    5.800000    2.159416    4.518952    3.629273
```

### At 300 K, pattern 1, forward

The least gap on the mesh is 1.3655 eV. VASP printed these diagonal components:

```
  frequency dependent IMAGINARY DIELECTRIC FUNCTION (independent particle, no local field effects) density-density
     E(ev)      X         Y         Z
    0.500000    0.000000    0.000000    0.000000
    0.600000    0.000000    0.000000    0.000000
    0.700000    0.000000    0.000000    0.000000
    0.800000    0.000000    0.000000    0.000000
    0.900000    0.000000    0.000000    0.000000
    1.000000    0.000000    0.000000    0.000000
    1.100000    0.000001    0.000003    0.000007
    1.200000    0.000056    0.000360    0.000669
    1.300000    0.001387    0.008018    0.010584
    1.400000    0.016975    0.073014    0.046587
    1.500000    0.050368    0.232991    0.093561
    1.600000    0.041533    0.223862    0.130404
    1.700000    0.059105    0.226210    0.217447
    1.800000    0.095814    0.338635    0.315112
    1.900000    0.131407    0.490799    0.353917
    2.000000    0.173226    0.520534    0.414177
    2.100000    0.248772    0.545030    0.476922
    2.200000    0.318326    0.726969    0.594729
    2.300000    0.381581    0.980192    0.787978
    2.400000    0.460574    1.439403    1.018295
    2.500000    0.572251    2.252600    1.188618
    2.600000    0.713550    2.566760    1.256369
    2.700000    0.823024    2.233475    1.381020
    2.800000    0.929524    2.190973    1.558763
    2.900000    1.049319    2.460749    1.717188
    3.000000    1.154156    2.818978    1.838786
    3.100000    1.141092    2.859199    1.848089
    3.200000    1.061517    2.930298    1.991775
    3.300000    1.080993    3.180954    2.079399
    3.400000    1.229093    3.365578    2.179412
    3.500000    1.290554    3.409854    2.228180
    3.600000    1.293287    3.319408    2.264121
    3.700000    1.366726    3.343908    2.266195
    3.800000    1.381866    3.326432    2.277006
    3.900000    1.365295    3.276029    2.362579
    4.000000    1.348682    3.186337    2.483907
    4.100000    1.378466    3.001371    2.488821
    4.200000    1.449522    2.837493    2.472965
    4.300000    1.523008    2.787080    2.493904
    4.400000    1.567138    2.768833    2.441287
    4.500000    1.523693    2.847821    2.428777
    4.600000    1.489224    2.990909    2.437155
    4.700000    1.531927    3.050594    2.410996
    4.800000    1.598275    3.057373    2.379608
    4.900000    1.719556    3.156187    2.485719
    5.000000    1.785449    3.323213    2.630501
    5.100000    1.875130    3.541224    2.759734
    5.200000    1.927902    3.715570    2.788386
    5.300000    1.905318    3.750184    2.771833
    5.400000    1.939140    3.869052    2.856812
    5.500000    2.038082    3.969774    3.028396
    5.600000    2.193822    3.877953    3.103170
    5.700000    2.256189    3.681485    3.020437
    5.800000    2.223276    3.565631    2.910631
```

### At 300 K, pattern 1, reversed

The least gap on the mesh is 1.5623 eV. VASP printed these diagonal components:

```
  frequency dependent IMAGINARY DIELECTRIC FUNCTION (independent particle, no local field effects) density-density
     E(ev)      X         Y         Z
    0.500000    0.000000    0.000000    0.000000
    0.600000    0.000000    0.000000    0.000000
    0.700000    0.000000    0.000000    0.000000
    0.800000    0.000000    0.000000    0.000000
    0.900000    0.000000    0.000000    0.000000
    1.000000    0.000000    0.000000    0.000000
    1.100000    0.000000    0.000000    0.000000
    1.200000    0.000000    0.000000    0.000000
    1.300000    0.000000    0.000001    0.000004
    1.400000    0.000061    0.000162    0.000380
    1.500000    0.001604    0.004211    0.007588
    1.600000    0.011104    0.024765    0.041692
    1.700000    0.031476    0.059172    0.108755
    1.800000    0.041562    0.102447    0.119515
    1.900000    0.056883    0.238697    0.121651
    2.000000    0.086621    0.344619    0.191548
    2.100000    0.101534    0.379502    0.226904
    2.200000    0.148603    0.465151    0.251553
    2.300000    0.193831    0.530969    0.381064
    2.400000    0.252866    0.744329    0.485235
    2.500000    0.299846    0.935537    0.602621
    2.600000    0.369477    1.134137    0.775844
    2.700000    0.498139    1.460439    1.032176
    2.800000    0.697625    1.630177    1.212141
    2.900000    0.896942    1.648987    1.286150
    3.000000    0.955709    1.795825    1.412552
    3.100000    0.994630    2.027915    1.648472
    3.200000    1.041708    2.280836    1.861446
    3.300000    1.099161    2.556687    1.940824
    3.400000    1.216057    2.935865    2.055196
    3.500000    1.244863    3.165765    2.170947
    3.600000    1.271381    3.255456    2.325335
    3.700000    1.326184    3.263411    2.492680
    3.800000    1.404600    3.142076    2.461045
    3.900000    1.485871    3.076336    2.454519
    4.000000    1.539090    3.139316    2.385142
    4.100000    1.616059    3.194180    2.290082
    4.200000    1.617493    3.204948    2.222116
    4.300000    1.628742    3.406461    2.140413
    4.400000    1.665739    3.568008    2.096226
    4.500000    1.707838    3.765868    2.118232
    4.600000    1.754362    3.870166    2.159485
    4.700000    1.730700    3.775062    2.390270
    4.800000    1.698343    3.563494    2.640139
    4.900000    1.685123    3.373700    2.650916
    5.000000    1.780154    3.399791    2.782237
    5.100000    1.843477    3.581778    2.960366
    5.200000    1.877818    3.696836    3.018570
    5.300000    1.930382    3.804660    3.194298
    5.400000    1.912128    3.816494    3.197807
    5.500000    1.920790    3.733885    3.005081
    5.600000    1.977532    3.675610    2.901755
    5.700000    2.008650    3.685897    2.896184
    5.800000    2.026983    3.615944    2.905960
```

### At 300 K, pattern 2, forward

The least gap on the mesh is 1.3775 eV. VASP printed these diagonal components:

```
  frequency dependent IMAGINARY DIELECTRIC FUNCTION (independent particle, no local field effects) density-density
     E(ev)      X         Y         Z
    0.500000    0.000000    0.000000    0.000000
    0.600000    0.000000    0.000000    0.000000
    0.700000    0.000000    0.000000    0.000000
    0.800000    0.000000    0.000000    0.000000
    0.900000    0.000000    0.000000    0.000000
    1.000000    0.000000    0.000000    0.000000
    1.100000    0.000000    0.000002    0.000002
    1.200000    0.000045    0.000299    0.000342
    1.300000    0.001490    0.008640    0.010624
    1.400000    0.010144    0.047996    0.068920
    1.500000    0.018654    0.060165    0.103738
    1.600000    0.021872    0.046733    0.099986
    1.700000    0.025887    0.065555    0.126785
    1.800000    0.031960    0.082271    0.117152
    1.900000    0.040397    0.118281    0.133283
    2.000000    0.064184    0.175280    0.172307
    2.100000    0.146349    0.320027    0.262708
    2.200000    0.263439    0.481004    0.306985
    2.300000    0.272966    0.611512    0.393681
    2.400000    0.283901    0.886157    0.511438
    2.500000    0.371527    1.020640    0.671281
    2.600000    0.472312    1.106384    0.801887
    2.700000    0.538597    1.251032    0.932371
    2.800000    0.613208    1.456155    1.090507
    2.900000    0.733284    1.721966    1.322486
    3.000000    0.808443    2.000188    1.473092
    3.100000    0.898554    2.443944    1.622729
    3.200000    0.992986    2.787260    1.840861
    3.300000    1.081487    3.066972    1.946657
    3.400000    1.151933    3.274437    2.129468
    3.500000    1.272924    3.389450    2.389963
    3.600000    1.281509    3.511901    2.537265
    3.700000    1.284256    3.825758    2.530042
    3.800000    1.328267    4.086073    2.397645
    3.900000    1.348764    4.037225    2.279654
    4.000000    1.405051    3.699946    2.169099
    4.100000    1.508626    3.405057    2.092506
    4.200000    1.604462    3.208850    2.183223
    4.300000    1.669739    3.089500    2.301466
    4.400000    1.641262    3.029546    2.320744
    4.500000    1.587388    3.011368    2.483406
    4.600000    1.594324    3.104260    2.731811
    4.700000    1.607534    3.185610    2.876733
    4.800000    1.644877    3.304969    2.927779
    4.900000    1.738084    3.494531    2.860089
    5.000000    1.788950    3.594496    2.812986
    5.100000    1.725812    3.685803    2.829113
    5.200000    1.668204    3.792696    2.820334
    5.300000    1.726438    3.851371    2.862449
    5.400000    1.761733    3.747289    2.893843
    5.500000    1.889503    3.691615    3.079346
    5.600000    2.067405    3.743126    3.157612
    5.700000    2.124574    3.733694    3.031530
    5.800000    2.114996    3.686028    2.883150
```

### At 300 K, pattern 2, reversed

The least gap on the mesh is 1.0947 eV. VASP printed these diagonal components:

```
  frequency dependent IMAGINARY DIELECTRIC FUNCTION (independent particle, no local field effects) density-density
     E(ev)      X         Y         Z
    0.500000    0.000000    0.000000    0.000000
    0.600000    0.000000    0.000000    0.000000
    0.700000    0.000000    0.000000    0.000000
    0.800000    0.000000    0.000002    0.000002
    0.900000    0.000017    0.000258    0.000259
    1.000000    0.000785    0.007119    0.006395
    1.100000    0.010470    0.044595    0.034467
    1.200000    0.030465    0.084045    0.062497
    1.300000    0.027319    0.120918    0.085211
    1.400000    0.023805    0.133114    0.086267
    1.500000    0.045856    0.102123    0.116340
    1.600000    0.063887    0.096639    0.153301
    1.700000    0.065224    0.070784    0.172039
    1.800000    0.075869    0.110461    0.223932
    1.900000    0.102644    0.219861    0.295457
    2.000000    0.138512    0.323432    0.421199
    2.100000    0.152609    0.424626    0.484859
    2.200000    0.174150    0.521971    0.526371
    2.300000    0.255021    0.736490    0.666856
    2.400000    0.356298    0.818394    0.734566
    2.500000    0.439864    0.775130    0.762525
    2.600000    0.545116    1.024831    0.894307
    2.700000    0.690678    1.457627    1.007033
    2.800000    0.939443    1.794400    1.136337
    2.900000    1.077113    2.125057    1.317165
    3.000000    1.011821    2.430938    1.521975
    3.100000    0.961803    2.425078    1.604029
    3.200000    0.976274    2.522199    1.667375
    3.300000    1.020513    2.691005    1.800546
    3.400000    1.125585    2.896381    2.024548
    3.500000    1.228038    3.219186    2.295883
    3.600000    1.320009    3.413247    2.380135
    3.700000    1.404054    3.756583    2.317058
    3.800000    1.479675    3.885960    2.378596
    3.900000    1.571068    3.683338    2.375013
    4.000000    1.606900    3.552340    2.382443
    4.100000    1.556814    3.512236    2.503085
    4.200000    1.616636    3.391270    2.556691
    4.300000    1.724777    3.212440    2.558845
    4.400000    1.805600    3.054227    2.593866
    4.500000    1.682502    2.930303    2.563673
    4.600000    1.605205    2.969799    2.487333
    4.700000    1.602410    3.055758    2.523100
    4.800000    1.663788    3.107798    2.733050
    4.900000    1.793533    3.248138    2.809451
    5.000000    1.920377    3.371243    2.810931
    5.100000    2.013321    3.491303    2.877900
    5.200000    2.006444    3.581251    2.870835
    5.300000    2.004612    3.676680    2.814140
    5.400000    1.972090    3.843227    2.795816
    5.500000    1.884996    3.836945    2.826551
    5.600000    1.903389    3.727220    2.922443
    5.700000    1.958832    3.615127    2.912725
    5.800000    1.937963    3.581690    2.788291
```

### The onset and the weight

VASP's data file has the same curves more finely. Averaged over the three directions, over steps of 0.02 eV, and over each pair of arrangements, they are:

```
E (eV), at rest, pattern 1, pattern 2
0.90 0.0000 0.0000 0.0001
0.92 0.0000 0.0000 0.0002
0.94 0.0000 0.0000 0.0004
0.96 0.0000 0.0000 0.0008
0.98 0.0000 0.0000 0.0014
1.00 0.0000 0.0000 0.0024
1.02 0.0000 0.0000 0.0039
1.04 0.0000 0.0000 0.0058
1.06 0.0000 0.0000 0.0084
1.08 0.0000 0.0000 0.0115
1.10 0.0000 0.0000 0.0149
1.12 0.0000 0.0000 0.0186
1.14 0.0000 0.0000 0.0220
1.16 0.0000 0.0000 0.0251
1.18 0.0000 0.0001 0.0276
1.20 0.0000 0.0002 0.0296
1.22 0.0000 0.0004 0.0313
1.24 0.0000 0.0007 0.0331
1.26 0.0000 0.0012 0.0354
1.28 0.0000 0.0021 0.0385
1.30 0.0000 0.0034 0.0424
1.32 0.0000 0.0052 0.0467
1.34 0.0000 0.0079 0.0511
1.36 0.0000 0.0116 0.0552
1.38 0.0000 0.0165 0.0587
1.40 0.0000 0.0230 0.0617
1.42 0.0000 0.0308 0.0644
1.44 0.0000 0.0397 0.0670
1.46 0.0000 0.0490 0.0696
1.48 0.0000 0.0577 0.0721
1.50 0.0000 0.0649 0.0745
1.52 0.0000 0.0702 0.0764
1.54 0.0000 0.0734 0.0778
1.56 0.0000 0.0753 0.0788
1.58 0.0000 0.0768 0.0796
1.60 0.0000 0.0790 0.0804
1.62 0.0000 0.0828 0.0814
1.64 0.0000 0.0887 0.0827
1.66 0.0000 0.0967 0.0841
1.68 0.0000 0.1064 0.0858
1.70 0.0000 0.1170 0.0877
1.72 0.0000 0.1281 0.0900
1.74 0.0001 0.1389 0.0927
1.76 0.0001 0.1491 0.0964
1.78 0.0003 0.1590 0.1011
1.80 0.0006 0.1689 0.1070
1.82 0.0013 0.1794 0.1142
1.84 0.0025 0.1911 0.1225
1.86 0.0044 0.2040 0.1317
1.88 0.0072 0.2178 0.1415
1.90 0.0112 0.2322 0.1517
1.92 0.0159 0.2463 0.1624
1.94 0.0213 0.2593 0.1739
1.96 0.0269 0.2707 0.1866
1.98 0.0322 0.2804 0.2005
2.00 0.0373 0.2884 0.2159
2.02 0.0424 0.2954 0.2323
2.04 0.0482 0.3021 0.2492
2.06 0.0553 0.3096 0.2661
2.08 0.0642 0.3186 0.2826
2.10 0.0746 0.3299 0.2985
2.12 0.0856 0.3437 0.3140
2.14 0.0963 0.3598 0.3294
2.16 0.1055 0.3778 0.3452
2.18 0.1129 0.3972 0.3616
2.20 0.1183 0.4176 0.3791
2.22 0.1225 0.4389 0.3979
2.24 0.1262 0.4615 0.4183
2.26 0.1305 0.4860 0.4405
2.28 0.1359 0.5129 0.4644
2.30 0.1426 0.5428 0.4895
2.32 0.1504 0.5757 0.5148
2.34 0.1585 0.6113 0.5394
2.36 0.1661 0.6497 0.5618
2.38 0.1725 0.6904 0.5814
2.40 0.1775 0.7336 0.5983
2.42 0.1821 0.7794 0.6131
2.44 0.1875 0.8274 0.6268
2.46 0.1955 0.8771 0.6408
2.48 0.2071 0.9269 0.6562
2.50 0.2225 0.9750 0.6737
2.52 0.2407 1.0191 0.6940
2.54 0.2604 1.0574 0.7174
2.56 0.2800 1.0892 0.7444
2.58 0.2984 1.1149 0.7746
2.60 0.3155 1.1359 0.8076
2.62 0.3317 1.1545 0.8423
2.64 0.3476 1.1729 0.8776
2.66 0.3636 1.1926 0.9124
2.68 0.3795 1.2144 0.9463
2.70 0.3950 1.2381 0.9796
2.72 0.4102 1.2633 1.0133
2.74 0.4254 1.2895 1.0487
2.76 0.4416 1.3161 1.0868
2.78 0.4602 1.3429 1.1280
2.80 0.4821 1.3699 1.1718
2.82 0.5076 1.3969 1.2168
2.84 0.5356 1.4242 1.2616
2.86 0.5643 1.4519 1.3047
2.88 0.5911 1.4804 1.3451
2.90 0.6139 1.5099 1.3827
2.92 0.6316 1.5407 1.4177
2.94 0.6447 1.5722 1.4507
2.96 0.6549 1.6038 1.4823
2.98 0.6653 1.6343 1.5124
3.00 0.6791 1.6625 1.5409
3.02 0.6993 1.6871 1.5674
3.04 0.7281 1.7077 1.5918
3.06 0.7658 1.7246 1.6146
3.08 0.8112 1.7392 1.6367
3.10 0.8616 1.7533 1.6595
3.12 0.9136 1.7692 1.6837
3.14 0.9638 1.7881 1.7101
3.16 1.0103 1.8103 1.7383
3.18 1.0528 1.8352 1.7679
3.20 1.0929 1.8612 1.7978
3.22 1.1341 1.8871 1.8272
3.24 1.1803 1.9122 1.8556
3.26 1.2356 1.9368 1.8826
3.28 1.3028 1.9622 1.9087
3.30 1.3828 1.9899 1.9346
3.32 1.4742 2.0209 1.9616
3.34 1.5735 2.0553 1.9909
3.36 1.6757 2.0920 2.0237
3.38 1.7751 2.1288 2.0603
3.40 1.8672 2.1632 2.1005
3.42 1.9499 2.1929 2.1431
3.44 2.0233 2.2164 2.1861
3.46 2.0900 2.2333 2.2276
3.48 2.1530 2.2445 2.2656
3.50 2.2144 2.2516 2.2989
3.52 2.2733 2.2566 2.3273
3.54 2.3262 2.2615 2.3510
3.56 2.3672 2.2680 2.3713
3.58 2.3902 2.2769 2.3895
3.60 2.3910 2.2883 2.4074
3.62 2.3684 2.3014 2.4263
3.64 2.3257 2.3150 2.4471
3.66 2.2697 2.3274 2.4700
3.68 2.2097 2.3370 2.4946
3.70 2.1555 2.3429 2.5195
3.72 2.1154 2.3450 2.5430
3.74 2.0948 2.3437 2.5632
3.76 2.0957 2.3402 2.5786
3.78 2.1165 2.3359 2.5884
3.80 2.1529 2.3323 2.5924
3.82 2.1986 2.3301 2.5910
3.84 2.2470 2.3298 2.5851
3.86 2.2922 2.3312 2.5756
3.88 2.3305 2.3337 2.5633
3.90 2.3604 2.3368 2.5491
3.92 2.3828 2.3397 2.5335
3.94 2.3999 2.3422 2.5173
3.96 2.4137 2.3443 2.5007
3.98 2.4258 2.3459 2.4846
4.00 2.4370 2.3470 2.4694
4.02 2.4470 2.3472 2.4560
4.04 2.4549 2.3457 2.4451
4.06 2.4595 2.3421 2.4371
4.08 2.4597 2.3361 2.4321
4.10 2.4551 2.3281 2.4298
4.12 2.4463 2.3191 2.4292
4.14 2.4348 2.3106 2.4293
4.16 2.4218 2.3041 2.4291
4.18 2.4080 2.3007 2.4282
4.20 2.3930 2.3010 2.4269
4.22 2.3751 2.3046 2.4255
4.24 2.3526 2.3105 2.4246
4.26 2.3247 2.3174 2.4246
4.28 2.2917 2.3241 2.4253
4.30 2.2552 2.3299 2.4261
4.32 2.2182 2.3344 2.4261
4.34 2.1836 2.3382 2.4246
4.36 2.1542 2.3417 2.4210
4.38 2.1321 2.3459 2.4152
4.40 2.1187 2.3513 2.4075
4.42 2.1144 2.3583 2.3988
4.44 2.1186 2.3668 2.3902
4.46 2.1295 2.3766 2.3830
4.48 2.1443 2.3874 2.3782
4.50 2.1596 2.3987 2.3767
4.52 2.1719 2.4100 2.3788
4.54 2.1781 2.4209 2.3845
4.56 2.1764 2.4313 2.3931
4.58 2.1660 2.4411 2.4037
4.60 2.1480 2.4502 2.4155
4.62 2.1245 2.4585 2.4274
4.64 2.0985 2.4660 2.4392
4.66 2.0737 2.4724 2.4508
4.68 2.0530 2.4776 2.4626
4.70 2.0388 2.4815 2.4753
4.72 2.0330 2.4844 2.4894
4.74 2.0365 2.4864 2.5054
4.76 2.0499 2.4878 2.5234
4.78 2.0731 2.4887 2.5430
4.80 2.1059 2.4896 2.5637
4.82 2.1468 2.4908 2.5848
4.84 2.1933 2.4929 2.6054
4.86 2.2418 2.4967 2.6246
4.88 2.2885 2.5029 2.6420
4.90 2.3307 2.5121 2.6572
4.92 2.3681 2.5249 2.6704
4.94 2.4026 2.5419 2.6821
4.96 2.4379 2.5632 2.6932
4.98 2.4775 2.5884 2.7045
5.00 2.5233 2.6170 2.7165
5.02 2.5743 2.6476 2.7292
5.04 2.6273 2.6786 2.7417
5.06 2.6782 2.7084 2.7534
5.08 2.7236 2.7358 2.7631
5.10 2.7616 2.7601 2.7704
5.12 2.7927 2.7809 2.7754
5.14 2.8182 2.7985 2.7789
5.16 2.8396 2.8134 2.7819
5.18 2.8579 2.8262 2.7854
5.20 2.8730 2.8375 2.7900
5.22 2.8842 2.8480 2.7960
5.24 2.8910 2.8586 2.8030
5.26 2.8938 2.8695 2.8102
5.28 2.8934 2.8810 2.8169
5.30 2.8914 2.8928 2.8225
5.32 2.8892 2.9041 2.8269
5.34 2.8873 2.9143 2.8299
5.36 2.8863 2.9224 2.8321
5.38 2.8864 2.9282 2.8338
5.40 2.8885 2.9318 2.8357
5.42 2.8936 2.9342 2.8385
5.44 2.9027 2.9365 2.8429
5.46 2.9163 2.9397 2.8493
5.48 2.9334 2.9441 2.8578
5.50 2.9526 2.9493 2.8682
5.52 2.9726 2.9544 2.8800
5.54 2.9931 2.9581 2.8922
5.56 3.0157 2.9595 2.9036
5.58 3.0431 2.9583 2.9132
5.60 3.0777 2.9549 2.9200
5.62 3.1207 2.9498 2.9232
5.64 3.1712 2.9440 2.9224
5.66 3.2259 2.9377 2.9173
5.68 3.2804 2.9314 2.9082
5.70 3.3298 2.9248 2.8959
5.72 3.3705 2.9175 2.8817
5.74 3.4008 2.9092 2.8670
5.76 3.4206 2.8993 2.8532
5.78 3.4315 2.8877 2.8414
5.80 3.4356 2.8747 2.8322
5.82 3.4343 2.8606 2.8256
5.84 3.4284 2.8461 2.8213
```

Each is summed from zero, a row standing for 0.01 eV on either side, and the table gives the photon energy by which the area reaches each value. Areas are used since the mesh leaves spikes in the curve itself.

| Area under ε₂ from zero (eV) | Reached at rest by (eV) | At 300 K, pattern 1 (eV) | At 300 K, pattern 2 (eV) | Shift (meV) |
| --- | --- | --- | --- | --- |
| 0.01 | 2.123 | 1.561 | 1.368 | −659 ± 96 |
| 0.03 | 2.293 | 1.757 | 1.642 | −594 ± 58 |
| 0.1 | 2.620 | 2.057 | 2.096 | −544 ± 20 |
| 0.3 | 3.011 | 2.449 | 2.505 | −534 ± 28 |
| 1 | 3.520 | 2.997 | 3.099 | −472 ± 51 |
| 3 | 4.383 | 3.941 | 3.988 | −419 ± 24 |

The area in each window, in eV, shows how the motion changes the absorption there.

| Window (eV) | At rest | At 300 K |
| --- | --- | --- |
| 1.0 to 1.5 | 0.0000 | 0.0122 ± 0.0065 |
| 1.5 to 2.0 | 0.0029 | 0.0670 ± 0.0104 |
| 2.0 to 2.5 | 0.0638 | 0.2424 ± 0.0215 |
| 2.5 to 3.0 | 0.2258 | 0.6013 ± 0.0568 |
| 3.0 to 3.5 | 0.6633 | 0.9572 ± 0.0161 |
| 3.5 to 4.0 | 1.1406 | 1.2036 ± 0.0435 |
| 4.0 to 4.5 | 1.1518 | 1.1893 ± 0.0214 |
| 4.5 to 5.0 | 1.0951 | 1.2543 ± 0.0110 |
| 5.0 to 5.5 | 1.4164 | 1.4113 ± 0.0102 |

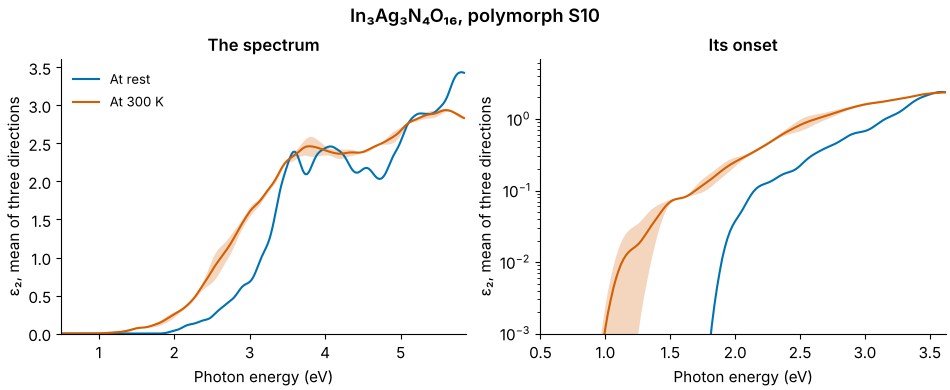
The imaginary part of the permittivity in a supercell of 130 atoms, at rest and displaced as at 300 K, on a linear and a logarithmic scale. The shading spans the two pairs of arrangements. Both curves have the same Gaussian smearing of 0.1 eV.

### Limits

The mesh's least gap at rest is 1.87 eV, against 1.86 eV at the wave vectors where the gap's shift is followed. A mesh this coarse can leave false peaks in either curve, and no finer one was tried.

The smallest areas can follow the smearing's tail and each arrangement's outermost levels, whose least gaps on the mesh are 1.37, 1.56, 1.38 and 1.09 eV. Those depend on the supercell's size, so these shifts aren't the gap's.

Electrons and holes don't interact, the gap is that of r²SCAN+rVV10, and spin–orbit coupling, thermal expansion and polar waves longer than the supercell are left out.

The bars are half the difference between two pairs of arrangements, and at least one in the last digit. They cover sampling alone, and two pairs can agree by chance.

The displacements are those of PET-MAD's harmonic phonons, and DFT's restoring work on them is 1.37 times the harmonic one.

### Wall time and hardware

VASP, r²SCAN+rVV10, self-consistent density and optical spectrum of a supercell of 130 atoms: a median of 166 min of wall time each (120 to 226 over 5 runs, to the nearest minute), on 60 virtual x86-64 CPUs of shared hosts, with one rank on each or on every other one
